# Charges and bonding: PtPb3Cl10, polymorph S6

The nominal charges in PtPb3Cl10 are Pt +4, Pb +2 and Cl -1.

It is one ordered structure, in space group Cc.

Bader's analysis divides space at the surfaces across which the electron density has no gradient, so that each nucleus has a basin. The basins were found in the density of all electrons, rebuilt from the projector-augmented waves, with the weights of Yu and Trinkle in critic2. The smooth valence density was then added up in them, since a grid can't resolve the cusps at the nuclei.

The cell has 28 atoms, and these vectors in Å, which fix the axes x, y and z and all fractional coordinates: a₁ = (7.6949, -5.6396, 0.0100); a₂ = (7.6949, 5.6396, 0.0100); a₃ = (1.3153, -5.6396, 8.5833). The density is that of r²SCAN+rVV10 in VASP at 600 eV, on a 3×3×3 mesh of k-points, and is tabulated on a grid of 144×144×150 points.

```
       N       E                     dE             d eps       ncg     rms          rms(c)
DAV:   1    -0.582680723514E+03   -0.58268E+03   -0.51825E+00  4005   0.125E+01    0.731E+00
DAV:   2    -0.582683658169E+03   -0.29347E-02   -0.39255E-01  5685   0.337E+00    0.231E+00
DAV:   3    -0.582689893390E+03   -0.62352E-02   -0.42940E-02  4830   0.100E+00    0.135E+00
DAV:   4    -0.582691292725E+03   -0.13993E-02   -0.68948E-03  4125   0.383E-01    0.436E-01
DAV:   5    -0.582691565384E+03   -0.27266E-03   -0.14211E-03  5565   0.169E-01    0.267E-01
DAV:   6    -0.582691569939E+03   -0.45555E-05   -0.27588E-04  5010   0.815E-02    0.150E-01
DAV:   7    -0.582691579994E+03   -0.10055E-04   -0.52838E-05  4050   0.212E-02    0.835E-02
DAV:   8    -0.582691580544E+03   -0.54931E-06   -0.38232E-06  2100   0.169E-02
   1 F= -.58269158E+03 E0= -.58269158E+03  d E =-.394526E-77
```

This is critic2's table, with the atoms in order of atomic number. Volumes are in bohr³, each of 0.14818 Å³. The last column has the valence electrons in each basin, and the columns cp, ncp and mult, which label the sites, aren't used. Nor are Pop and Lap, the sums of the whole density and its Laplacian, which the cusps spoil.

```
* Integrated atomic properties
# Integrable properties 1 to 4
# Id   cp   ncp   Name  Z   mult     Volume            Pop             Lap          electrons
  1    1    1      Cl   17  --   1.88796273E+02  1.72636802E+01  6.49645674E+00  7.45775131E+00
  2    2    2      Cl   17  --   1.83208807E+02  1.82321672E+01  1.96639838E+00  7.41179478E+00
  3    3    3      Cl   17  --   1.99080167E+02  1.74580267E+01 -6.12694947E+00  7.62529169E+00
  4    4    3      Cl   17  --   1.99055279E+02  1.73251152E+01 -1.77155493E+00  7.62517196E+00
  5    5    4      Cl   17  --   1.98649198E+02  1.70944314E+01 -4.76869378E+00  7.38064851E+00
  6    6    5      Cl   17  --   1.94093044E+02  1.71720290E+01 -4.72514034E+00  7.43419194E+00
  7    7    2      Cl   17  --   1.83300261E+02  1.81926775E+01  5.59760614E+00  7.41200707E+00
  8    8    4      Cl   17  --   1.98598606E+02  1.71402466E+01 -1.19940116E+00  7.38045716E+00
  9    9    6      Cl   17  --   1.74999509E+02  1.73686997E+01  5.94554210E+00  7.41774117E+00
  10   10   6      Cl   17  --   1.74951603E+02  1.71208016E+01 -5.50679113E+00  7.41758905E+00
  11   11   7      Cl   17  --   1.94549987E+02  1.71116136E+01 -4.56671293E+00  7.44926722E+00
  12   12   7      Cl   17  --   1.94478409E+02  1.72083285E+01 -2.13510986E+00  7.44916234E+00
  13   13   8      Cl   17  --   2.12464752E+02  1.83040227E+01  6.67369478E+00  7.66040059E+00
  14   14   8      Cl   17  --   2.12611586E+02  1.73923938E+01  5.69905211E+00  7.66086725E+00
  15   15   1      Cl   17  --   1.88882713E+02  1.71864150E+01  2.28681811E+00  7.45789275E+00
  16   16   5      Cl   17  --   1.94103005E+02  1.71557438E+01 -3.45030447E+00  7.43426404E+00
  17   17   9      Cl   17  --   1.93242378E+02  1.79158933E+01  3.20057480E+00  7.65373839E+00
  18   18   9      Cl   17  --   1.93139986E+02  1.73233363E+01  2.32504588E+00  7.65345565E+00
  19   19   10     Cl   17  --   2.00323574E+02  1.74668183E+01 -2.14510208E+00  7.64443228E+00
  20   20   10     Cl   17  --   2.00475415E+02  1.74407738E+01 -1.04382296E+00  7.64490481E+00
  21   21   11     Pt   78  --   9.67033920E+01  7.40962477E+01  2.33922181E+00  1.69429289E+01
  22   22   11     Pt   78  --   9.67183219E+01  7.19810538E+01 -1.81647576E-01  1.69429280E+01
  23   23   12     Pb   82  --   1.52631768E+02  9.54390818E+01  1.24884065E+01  1.46298097E+01
  24   24   12     Pb   82  --   1.52612539E+02  9.54512019E+01  1.20734658E+01  1.46297473E+01
  25   25   13     Pb   82  --   1.64716459E+02  7.93633948E+01  3.08444498E-01  1.46315479E+01
  26   26   13     Pb   82  --   1.64692294E+02  7.92648491E+01 -3.05744774E+00  1.46314350E+01
  27   27   14     Pb   82  --   1.59604860E+02  8.38769075E+01 -5.71381792E+00  1.46602410E+01
  28   28   14     Pb   82  --   1.59630591E+02  8.03729997E+01 -2.10082313E+01  1.46603337E+01
------------------------------------------------------------------------------------------------
  Sum                            5.02631478E+03  1.00871895E+03 -1.34932066E-11  2.72000001E+02
```

critic2 took 6.3 s, reading the grids included, with 16 threads (Intel(R) Xeon(R) Processor).

The basins hold 272.000 of the cell's 272 valence electrons, and fill 744.82 of its 744.82 Å³. An atom's charge is the valence count that the calculation gives it, less the electrons N in its basin. Its radius is that of a sphere of the basin's volume.

| Site | Atoms | Fractional position | Valence | N | Charge (e) | Volume (Å³) | Radius (Å) |
| --- | --- | --- | --- | --- | --- | --- | --- |
| Pt | 2 | 0.159 0.724 0.864 | 18 | 16.943 | +1.057 | 14.33 | 1.51 |
| Pb1 | 2 | 0.492 0.244 0.668 | 16 | 14.630 | +1.370 | 22.62 | 1.75 |
| Pb2 | 2 | 0.054 0.700 0.494 | 16 | 14.631 | +1.369 | 24.41 | 1.80 |
| Pb3 | 2 | 0.641 0.639 0.553 | 16 | 14.660 | +1.340 | 23.65 | 1.78 |
| Cl1 | 2 | 0.472 0.907 0.095 | 7 | 7.458 | -0.458 | 27.98 | 1.88 |
| Cl2 | 2 | 0.265 0.909 0.825 | 7 | 7.412 | -0.412 | 27.16 | 1.86 |
| Cl3 | 2 | 0.732 0.268 0.798 | 7 | 7.625 | -0.625 | 29.50 | 1.92 |
| Cl4 | 2 | 0.238 0.142 0.630 | 7 | 7.381 | -0.381 | 29.43 | 1.92 |
| Cl5 | 2 | 0.061 0.532 0.909 | 7 | 7.434 | -0.434 | 28.76 | 1.90 |
| Cl6 | 2 | 0.402 0.579 0.867 | 7 | 7.418 | -0.418 | 25.93 | 1.84 |
| Cl7 | 2 | 0.522 0.775 0.348 | 7 | 7.449 | -0.449 | 28.82 | 1.90 |
| Cl8 | 2 | 0.722 0.922 0.579 | 7 | 7.661 | -0.661 | 31.49 | 1.96 |
| Cl9 | 2 | 0.348 0.213 0.954 | 7 | 7.654 | -0.654 | 28.63 | 1.90 |
| Cl10 | 2 | 0.397 0.521 0.197 | 7 | 7.645 | -0.645 | 29.70 | 1.92 |

For an error bar the charges were found again in r²SCAN with lighter settings: 500 eV, a 2×2×2 mesh, a grid of 120×120×128 points and no rVV10.

```
* Integrated atomic properties
# Integrable properties 1 to 4
# Id   cp   ncp   Name  Z   mult     Volume            Pop             Lap          electrons
  1    1    1      Cl   17  --   1.88812451E+02  1.72905112E+01  4.62461678E+00  7.45928247E+00
  2    2    2      Cl   17  --   1.83161531E+02  1.70701257E+01  3.89182771E+00  7.41302610E+00
  3    3    3      Cl   17  --   1.99195025E+02  2.06102422E+01 -9.21818470E+00  7.62757637E+00
  4    4    3      Cl   17  --   1.99152613E+02  1.70981347E+01  4.78605143E-01  7.62737184E+00
  5    5    4      Cl   17  --   1.98791784E+02  1.69680395E+01 -5.50186771E+00  7.38234452E+00
  6    6    5      Cl   17  --   1.93963510E+02  1.70039507E+01  5.03813229E+00  7.43492215E+00
  7    7    2      Cl   17  --   1.83314634E+02  1.76531912E+01  1.81437744E-01  7.41338206E+00
  8    8    4      Cl   17  --   1.98706035E+02  1.69637774E+01 -3.91174155E+00  7.38202357E+00
  9    9    6      Cl   17  --   1.74972289E+02  1.72219363E+01 -1.49722665E+01  7.41886753E+00
  10   10   6      Cl   17  --   1.74891234E+02  1.70535752E+01 -5.02307085E+00  7.41860795E+00
  11   11   7      Cl   17  --   1.94597013E+02  1.70351231E+01 -1.66948243E-02  7.45061642E+00
  12   12   7      Cl   17  --   1.94480450E+02  1.70641266E+01  9.52156307E-01  7.45045862E+00
  13   13   8      Cl   17  --   2.12471203E+02  1.71911470E+01 -4.63147601E+00  7.66273716E+00
  14   14   8      Cl   17  --   2.12716064E+02  1.83668959E+01 -1.58753226E+00  7.66349951E+00
  15   15   1      Cl   17  --   1.88958641E+02  1.72087866E+01  6.31382098E+00  7.45950209E+00
  16   16   5      Cl   17  --   1.93979248E+02  1.75168319E+01  2.00379399E+00  7.43503379E+00
  17   17   9      Cl   17  --   1.93344857E+02  1.72628164E+01 -6.79930129E+00  7.65605416E+00
  18   18   9      Cl   17  --   1.93174820E+02  1.84212987E+01  7.85829486E+00  7.65560191E+00
  19   19   10     Cl   17  --   2.00381807E+02  1.73370555E+01  3.82889447E+00  7.64648427E+00
  20   20   10     Cl   17  --   2.00635028E+02  1.97329839E+01 -1.62336279E+01  7.64725413E+00
  21   21   11     Pt   78  --   9.67154782E+01  8.02098865E+01 -4.57639868E+00  1.69402509E+01
  22   22   11     Pt   78  --   9.67396555E+01  8.01554451E+01  3.82031786E-01  1.69402413E+01
  23   23   12     Pb   82  --   1.52545962E+02  7.47128512E+01  7.33218774E+00  1.46248185E+01
  24   24   12     Pb   82  --   1.52515635E+02  7.45002032E+01  1.42620675E+00  1.46247273E+01
  25   25   13     Pb   82  --   1.64578991E+02  7.50423624E+01  4.50185671E-02  1.46264111E+01
  26   26   13     Pb   82  --   1.64539350E+02  7.51290885E+01  9.81021277E+00  1.46262283E+01
  27   27   14     Pb   82  --   1.59469412E+02  8.08868661E+01  1.54064614E+01  1.46562619E+01
  28   28   14     Pb   82  --   1.59510060E+02  7.49230651E+01  2.89846292E+00  1.46564125E+01
------------------------------------------------------------------------------------------------
  Sum                            5.02631478E+03  9.67630318E+02 -1.32041045E-11  2.71999998E+02
```

critic2 took 4.1 s, reading the grids included, with 16 threads (Intel(R) Xeon(R) Processor).

Then they were found with those settings in the hybrid HSE06.

```
       N       E                     dE             d eps       ncg     rms          rms(c)
DAV:   1    -0.116734064852E+03   -0.11673E+03   -0.16705E+01  2720   0.426E+01    0.464E+00
DAV:   2    -0.116622667152E+03    0.11140E+00   -0.80080E-01  3060   0.529E+00    0.390E+00
DAV:   3    -0.116488474449E+03    0.13419E+00   -0.18981E-01  2930   0.398E+00    0.312E+00
DAV:   4    -0.116440676600E+03    0.47798E-01   -0.74156E-02  2430   0.251E+00    0.243E+00
DAV:   5    -0.116423243522E+03    0.17433E-01   -0.25067E-02  1880   0.147E+00    0.180E+00
DAV:   6    -0.116416923113E+03    0.63204E-02   -0.10725E-02  2040   0.861E-01    0.133E+00
DAV:   7    -0.116414586142E+03    0.23370E-02   -0.36457E-03  1650   0.507E-01    0.986E-01
DAV:   8    -0.116413626692E+03    0.95945E-03   -0.13603E-03  1330   0.323E-01    0.732E-01
DAV:   9    -0.116413216271E+03    0.41042E-03   -0.62464E-04  1050   0.239E-01    0.544E-01
DAV:  10    -0.116413030781E+03    0.18549E-03   -0.42681E-04  1050   0.174E-01    0.403E-01
DAV:  11    -0.116412959740E+03    0.71041E-04   -0.34762E-04  1020   0.126E-01    0.299E-01
DAV:  12    -0.116412935137E+03    0.24603E-04   -0.22586E-04  1020   0.120E-01    0.223E-01
DAV:  13    -0.116412925656E+03    0.94810E-05   -0.16949E-04  1020   0.114E-01    0.165E-01
DAV:  14    -0.116412925844E+03   -0.18838E-06   -0.11780E-04   990   0.792E-02
   1 F= -.11641293E+03 E0= -.11641293E+03  d E =-.890162-117
```

```
* Integrated atomic properties
# Integrable properties 1 to 4
# Id   cp   ncp   Name  Z   mult     Volume            Pop             Lap          electrons
  1    1    1      Cl   17  --   1.89441666E+02  1.72994768E+01  3.89188285E+00  7.46837773E+00
  2    2    2      Cl   17  --   1.83441122E+02  1.70759587E+01  3.34230824E+00  7.41896635E+00
  3    3    3      Cl   17  --   2.00191260E+02  2.06283213E+01 -9.49985305E+00  7.64547100E+00
  4    4    3      Cl   17  --   2.00142263E+02  1.71162592E+01  5.98888781E-01  7.64525209E+00
  5    5    4      Cl   17  --   1.99043731E+02  1.69719167E+01 -6.21851323E+00  7.38638246E+00
  6    6    5      Cl   17  --   1.94267521E+02  1.70099446E+01  3.80074095E+00  7.44094505E+00
  7    7    2      Cl   17  --   1.83591429E+02  1.76589879E+01  8.31070505E-01  7.41930214E+00
  8    8    4      Cl   17  --   1.98959027E+02  1.69676526E+01 -5.91249723E+00  7.38605825E+00
  9    9    6      Cl   17  --   1.75265329E+02  1.72276570E+01 -1.54762743E+01  7.42450008E+00
  10   10   6      Cl   17  --   1.75183646E+02  1.70593048E+01 -4.77575713E+00  7.42424978E+00
  11   11   7      Cl   17  --   1.94997285E+02  1.70409647E+01 -1.17581046E+00  7.45658196E+00
  12   12   7      Cl   17  --   1.94882928E+02  1.70699897E+01  6.95303326E-01  7.45644750E+00
  13   13   8      Cl   17  --   2.13501500E+02  1.72071666E+01 -6.00691972E+00  7.67868026E+00
  14   14   8      Cl   17  --   2.13750016E+02  1.83828893E+01 -2.93945292E+00  7.67943093E+00
  15   15   1      Cl   17  --   1.89593868E+02  1.72177490E+01  3.58656425E+00  7.46859924E+00
  16   16   5      Cl   17  --   1.94281178E+02  1.75228162E+01  1.18236379E+00  7.44105474E+00
  17   17   9      Cl   17  --   1.94195020E+02  1.72786939E+01 -6.39754700E+00  7.67174463E+00
  18   18   9      Cl   17  --   1.94022541E+02  1.84371679E+01  8.25548569E+00  7.67130360E+00
  19   19   10     Cl   17  --   2.01349357E+02  1.73535967E+01  5.00487072E+00  7.66297755E+00
  20   20   10     Cl   17  --   2.01608766E+02  1.97494860E+01 -1.77223729E+01  7.66374643E+00
  21   21   11     Pt   78  --   9.71040248E+01  8.02101621E+01 -3.72428752E+00  1.69406390E+01
  22   22   11     Pt   78  --   9.71278616E+01  8.01556184E+01  1.15759960E+00  1.69406107E+01
  23   23   12     Pb   82  --   1.50518817E+02  7.46784968E+01  8.17971463E+00  1.45900933E+01
  24   24   12     Pb   82  --   1.50487723E+02  7.44658649E+01  1.67237536E+00  1.45900011E+01
  25   25   13     Pb   82  --   1.62326403E+02  7.50076754E+01  1.78925185E+00  1.45913980E+01
  26   26   13     Pb   82  --   1.62287991E+02  7.50944009E+01  1.12802771E+01  1.45912199E+01
  27   27   14     Pb   82  --   1.57355912E+02  8.08533931E+01  2.10209445E+01  1.46229067E+01
  28   28   14     Pb   82  --   1.57396594E+02  7.48900737E+01  3.55964332E+00  1.46230579E+01
------------------------------------------------------------------------------------------------
  Sum                            5.02631478E+03  9.67631685E+02  4.23661106E-13  2.71999998E+02
```

The error bar is the root of the sum of the squares of the two changes in each element's mean. It covers the settings and the choice between these two functionals, and not the choice of how to divide space.

| Element | First run (e) | Lighter settings (e) | HSE06 (e) | ± |
| --- | --- | --- | --- | --- |
| Pt | +1.057 | +1.060 | +1.059 | 0.003 |
| Pb | +1.360 | +1.364 | +1.399 | 0.035 |
| Cl | -0.514 | -0.515 | -0.526 | 0.010 |

Hirshfeld's rule divides space otherwise. It shares the density at each point among the atoms in proportion to their free, neutral densities, and usually gives smaller charges. Here it was applied to the smooth valence density of the first run.

```
* Integrated atomic properties
# Integrable properties 1 to 4
# Id   cp   ncp   Name  Z   mult     Volume            Pop             Lap          electrons
  1    1    1      Cl   17  --   1.60742788E+02  1.69353321E+01 -6.05331156E-01  7.12971718E+00
  2    2    2      Cl   17  --   1.59883513E+02  1.79457842E+01 -4.79948054E-01  7.12548457E+00
  3    3    3      Cl   17  --   1.67026193E+02  1.70435853E+01 -8.88852616E-01  7.21107406E+00
  4    4    3      Cl   17  --   1.67026341E+02  1.69107946E+01 -8.87529528E-01  7.21107476E+00
  5    5    4      Cl   17  --   1.76627902E+02  1.68448626E+01 -3.59781161E-01  7.13091027E+00
  6    6    5      Cl   17  --   1.67673958E+02  1.68857555E+01 -4.76581429E-01  7.14799194E+00
  7    7    2      Cl   17  --   1.59883567E+02  1.79060827E+01 -4.80303400E-01  7.12548509E+00
  8    8    4      Cl   17  --   1.76627738E+02  1.68908676E+01 -3.60751654E-01  7.13090888E+00
  9    9    6      Cl   17  --   1.53121891E+02  1.70665956E+01 -5.17906941E-01  7.11579712E+00
  10   10   6      Cl   17  --   1.53121947E+02  1.68188503E+01 -5.14206555E-01  7.11579762E+00
  11   11   7      Cl   17  --   1.64804149E+02  1.68052043E+01 -5.38653778E-01  7.14299338E+00
  12   12   7      Cl   17  --   1.64804163E+02  1.69020246E+01 -5.40096992E-01  7.14299365E+00
  13   13   8      Cl   17  --   1.69304499E+02  1.78699233E+01 -9.69334420E-01  7.22657400E+00
  14   14   8      Cl   17  --   1.69304568E+02  1.69578288E+01 -9.63056937E-01  7.22657535E+00
  15   15   1      Cl   17  --   1.60742852E+02  1.68579255E+01 -6.03425346E-01  7.12971735E+00
  16   16   5      Cl   17  --   1.67673912E+02  1.68693911E+01 -4.77432607E-01  7.14798502E+00
  17   17   9      Cl   17  --   1.57830454E+02  1.74801842E+01 -9.59133601E-01  7.21814432E+00
  18   18   9      Cl   17  --   1.57830356E+02  1.68879094E+01 -9.53276065E-01  7.21814365E+00
  19   19   10     Cl   17  --   1.63937728E+02  1.70412698E+01 -9.24455625E-01  7.21903775E+00
  20   20   10     Cl   17  --   1.63937679E+02  1.70147551E+01 -9.25340941E-01  7.21903974E+00
  21   21   11     Pt   78  --   1.32769611E+02  7.47953549E+01  2.12521233E-01  1.76443501E+01
  22   22   11     Pt   78  --   1.32769787E+02  7.26801693E+01  2.10130914E-01  1.76443575E+01
  23   23   12     Pb   82  --   2.36007408E+02  9.63804352E+01  2.24764370E+00  1.55697648E+01
  24   24   12     Pb   82  --   2.36007312E+02  9.63926157E+01  2.24293613E+00  1.55697629E+01
  25   25   13     Pb   82  --   2.57864900E+02  8.02661748E+01  2.12957811E+00  1.55330716E+01
  26   26   13     Pb   82  --   2.57864833E+02  8.01677398E+01  2.12786581E+00  1.55330692E+01
  27   27   14     Pb   82  --   2.45562347E+02  8.48027664E+01  2.12747939E+00  1.55850892E+01
  28   28   14     Pb   82  --   2.45562380E+02  8.12987677E+01  2.12724351E+00  1.55850905E+01
------------------------------------------------------------------------------------------------
  Sum                            5.02631478E+03  1.00871895E+03 -1.58446634E-09  2.72000001E+02
```

critic2 took 11.4 s, reading the grids included, with 16 threads (Intel(R) Xeon(R) Processor).

| Element | Valence | Mean N | Hirshfeld charge (e) | Bader charge (e) |
| --- | --- | --- | --- | --- |
| Pt | 18 | 17.644 | +0.356 | +1.057 |
| Pb | 16 | 15.563 | +0.437 | +1.360 |
| Cl | 7 | 7.167 | -0.167 | -0.514 |

The nominal charges are oxidation states that were assumed with the composition, and not calculated, so they need not be this structure's. Against them the mean Bader charges are Pt +1.06 for +4 (26%), Pb +1.36 for +2 (68%) and Cl -0.51 for -1 (51%).

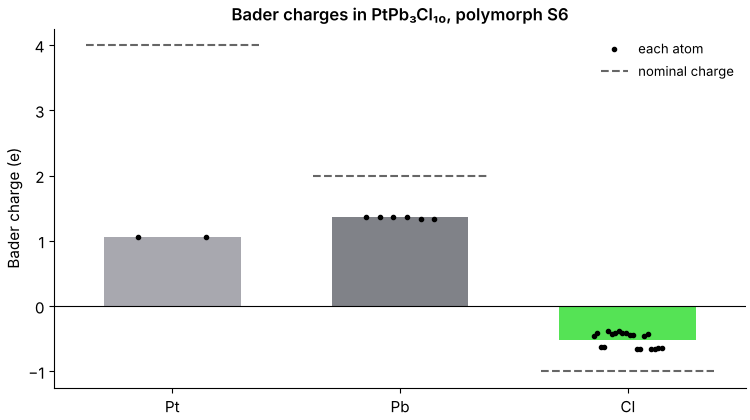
The Bader charge of each atom (dots) and each element's mean (bars), with the assumed nominal charges (dashed).

Neighbours are pairs with no third atom in the sphere that they span, and within 1.2 times either atom's nearest distance, with each distance scaled by the two covalent radii. A contact with under a fifth of the density of the densest one between the same elements is left out, as is one whose line dips twice. Along each pair's straight line the density of all electrons was interpolated, and its least value found. That lies close to the bond critical point of an unbent bond. It is low where closed shells touch, and higher where electrons are shared. Its place divides the distance into two radii.

| Pair | Distance (Å) | In the cell | Least density (e/Å³) | First radius (Å) | Second radius (Å) |
| --- | --- | --- | --- | --- | --- |
| Pt–Cl4 | 2.311 | 2 | 0.714 | 1.13 | 1.18 |
| Pt–Cl2 | 2.319 | 2 | 0.701 | 1.14 | 1.18 |
| Pt–Cl6 | 2.321 | 2 | 0.695 | 1.14 | 1.18 |
| Pt–Cl7 | 2.336 | 2 | 0.664 | 1.14 | 1.19 |
| Pt–Cl5 | 2.341 | 2 | 0.662 | 1.15 | 1.19 |
| Pt–Cl1 | 2.354 | 2 | 0.641 | 1.15 | 1.20 |
| Pb3–Cl10 | 2.734 | 2 | 0.304 | 1.34 | 1.39 |
| Pb3–Cl3 | 2.776 | 2 | 0.285 | 1.36 | 1.42 |
| Pb1–Cl9 | 2.814 | 2 | 0.256 | 1.38 | 1.44 |
| Pb2–Cl8 | 2.837 | 2 | 0.245 | 1.39 | 1.45 |
| Pb3–Cl9 | 2.844 | 2 | 0.243 | 1.39 | 1.45 |
| Pb1–Cl8 | 2.847 | 2 | 0.237 | 1.40 | 1.45 |
| Pb2–Cl3 | 2.851 | 2 | 0.244 | 1.40 | 1.45 |
| Pb1–Cl9 | 2.879 | 2 | 0.225 | 1.44 | 1.44 |
| Pb2–Cl10 | 2.933 | 2 | 0.204 | 1.44 | 1.50 |
| Pb2–Cl10 | 2.978 | 2 | 0.183 | 1.49 | 1.49 |
| Pb1–Cl4 | 3.001 | 2 | 0.184 | 1.47 | 1.53 |
| Pb3–Cl8 | 3.009 | 2 | 0.175 | 1.47 | 1.53 |
| Pb1–Cl6 | 3.028 | 2 | 0.172 | 1.48 | 1.54 |
| Pb2–Cl5 | 3.058 | 2 | 0.157 | 1.53 | 1.53 |
| Pb2–Cl1 | 3.115 | 2 | 0.145 | 1.56 | 1.56 |
| Pb1–Cl2 | 3.130 | 2 | 0.138 | 1.56 | 1.56 |
| Pb3–Cl7 | 3.132 | 2 | 0.133 | 1.57 | 1.57 |
| Pb1–Cl3 | 3.148 | 2 | 0.131 | 1.54 | 1.61 |
| Pb2–Cl7 | 3.165 | 2 | 0.131 | 1.58 | 1.58 |
| Pb3–Cl2 | 3.175 | 2 | 0.131 | 1.59 | 1.59 |
| Pb2–Pb3 | 3.961 | 2 | 0.055 | 1.98 | 1.98 |

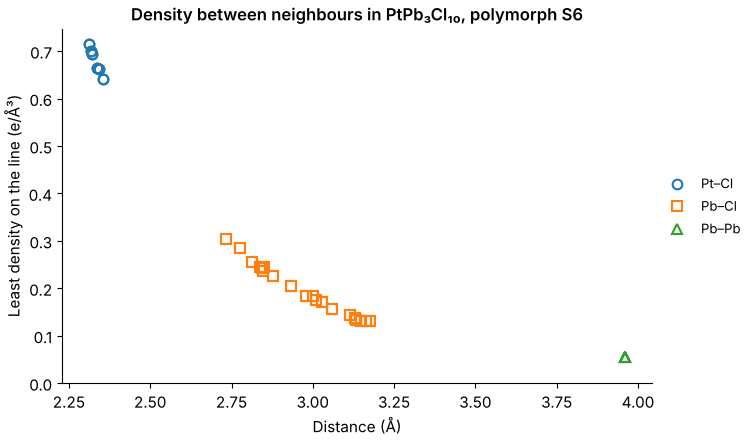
The least electron density on the straight line between each pair of neighbours, against their distance.

This is the density in e/Å³ along the densest contact of each pair of elements, against the share of the way from the first atom to the second.

| Share | Pt–Cl, 2.31 Å | Pb–Cl, 2.73 Å | Pb–Pb, 3.96 Å |
| --- | --- | --- | --- |
| 0.15 | 43.7 | 24.2 | 7.7 |
| 0.20 | 14.4 | 10.4 | 2.19 |
| 0.25 | 6.74 | 4.32 | 0.724 |
| 0.30 | 3.23 | 1.84 | 0.289 |
| 0.35 | 1.66 | 0.876 | 0.138 |
| 0.40 | 1.01 | 0.488 | 0.0814 |
| 0.45 | 0.765 | 0.337 | 0.0603 |
| 0.50 | 0.715 | 0.305 | 0.0553 |
| 0.55 | 0.781 | 0.356 | 0.061 |
| 0.60 | 0.941 | 0.486 | 0.0822 |
| 0.65 | 1.19 | 0.719 | 0.138 |
| 0.70 | 1.51 | 1.08 | 0.286 |
| 0.75 | 1.85 | 1.55 | 0.719 |
| 0.80 | 2.52 | 2.03 | 2.18 |
| 0.85 | 7.66 | 3.67 | 7.71 |

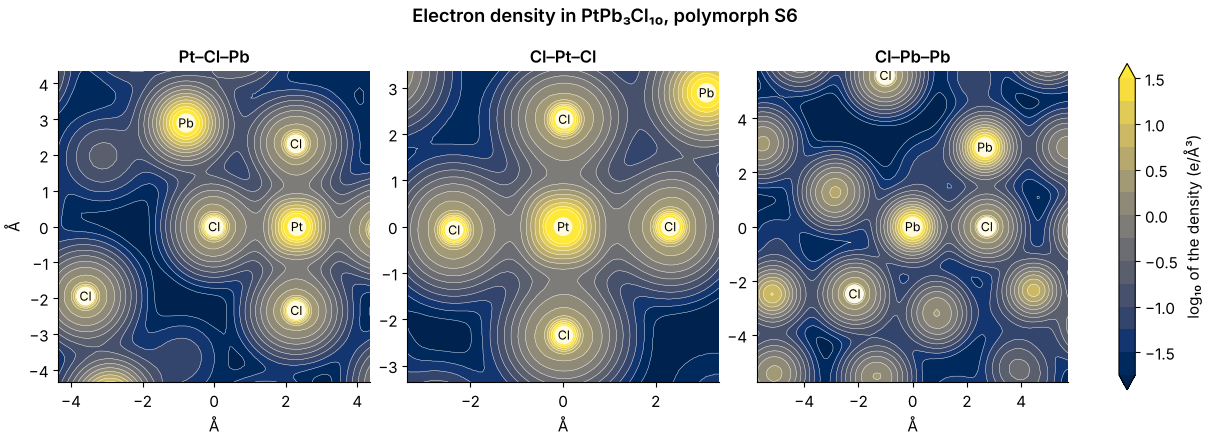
The density of all electrons in planes through Pt–Cl–Pb, Cl–Pt–Cl and Cl–Pb–Pb, with contours a quarter of a decade apart. Atoms within 0.35 Å of a plane are labelled.

The electron localisation function, ELF, is near 1 where electrons pair, 0.5 in a uniform gas, and near 0 between closed shells. It was found from the smooth valence orbitals on a grid of 60×60×64 points, so it is only qualitative near a nucleus, and means nothing inside the cores. These are its values along the same lines.

| Share | Pt–Cl | Pb–Cl | Pb–Pb |
| --- | --- | --- | --- |
| 0.25 | 0.56 | 0.18 | 0.40 |
| 0.30 | 0.37 | 0.31 | 0.29 |
| 0.35 | 0.23 | 0.38 | 0.14 |
| 0.40 | 0.19 | 0.30 | 0.06 |
| 0.45 | 0.25 | 0.20 | 0.04 |
| 0.50 | 0.43 | 0.24 | 0.03 |
| 0.55 | 0.65 | 0.45 | 0.04 |
| 0.60 | 0.78 | 0.69 | 0.06 |
| 0.65 | 0.82 | 0.82 | 0.13 |
| 0.70 | 0.81 | 0.86 | 0.27 |
| 0.75 | 0.75 | 0.85 | 0.39 |

| Pair | Mean ELF where the density is least |
| --- | --- |
| Pt–Cl | 0.37 |
| Pb–Cl | 0.15 |
| Pb–Pb | 0.03 |

Its maxima above 0.6 that lie over 0.45 Å from every nucleus mark bonding pairs, lone pairs, or the closed outer shell of an anion or a cation. One this close to a heavy atom can lie inside its core. In a void with almost no density the function is unreliable. Those over 0.5 Å beyond the nearest atom's covalent radius aren't listed. This is the highest beside each site.

| Nearest site | ELF | Fractional position | Distance (Å) | Next nearest | Its distance (Å) |
| --- | --- | --- | --- | --- | --- |
| Cl4 | 0.92 | 0.067 0.817 0.156 | 0.78 | Pt | 2.60 |
| Cl2 | 0.92 | 0.233 0.950 0.781 | 0.76 | Cl4 | 2.65 |
| Cl5 | 0.92 | 0.050 0.533 0.984 | 0.74 | Pt | 2.64 |
| Cl6 | 0.92 | 0.150 0.333 0.453 | 0.79 | Pt | 2.69 |
| Cl7 | 0.92 | 0.867 0.833 0.875 | 0.75 | Pt | 2.61 |
| Cl1 | 0.91 | 0.317 0.483 0.594 | 0.78 | Pt | 2.63 |
| Cl3 | 0.90 | 0.983 0.567 0.234 | 0.79 | Cl5 | 3.04 |
| Cl10 | 0.90 | 0.883 0.500 0.656 | 0.79 | Cl6 | 2.94 |
| Cl9 | 0.90 | 0.283 0.300 0.000 | 0.75 | Pb1 | 2.90 |
| Cl8 | 0.90 | 0.683 0.950 0.672 | 0.81 | Pb1 | 2.87 |

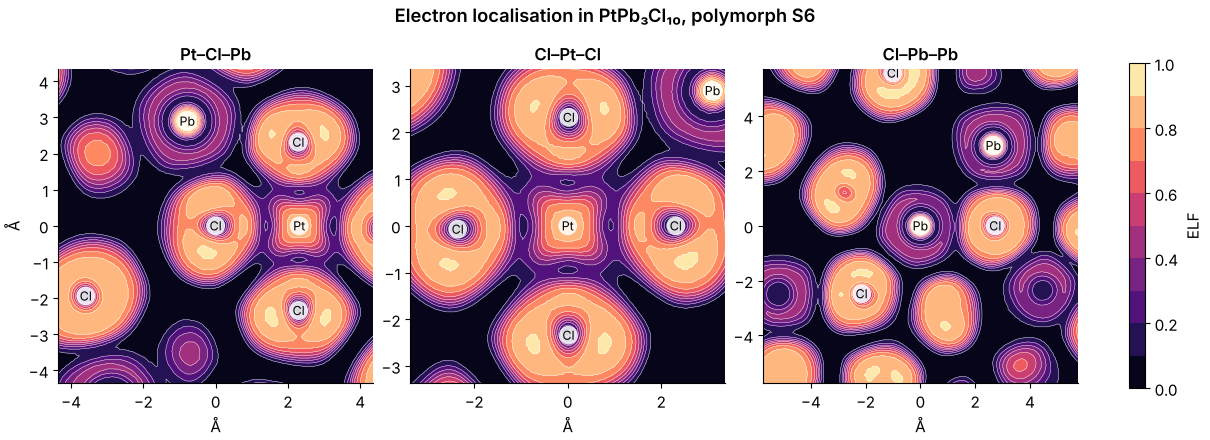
The electron localisation function of the valence electrons in planes through Pt–Cl–Pb, Cl–Pt–Cl and Cl–Pb–Pb. Atoms within 0.35 Å of a plane are labelled, and values inside their cores mean nothing. Any specks or ragged edges where the density is low are numerical noise.

VASP averages an electron's electrostatic energy in the smooth density over a small sphere round each nucleus. Between atoms of one element, a lower energy tends to bind the core electrons more tightly. It isn't a core level, which also feels exchange and correlation, and the true shape of the atom's own shells inside its sphere. So calculated core levels can split by more or less. These are VASP's values in eV, with the atoms in order of atomic number.

```
 average (electrostatic) potential at core
       1-151.7613       2-151.6167       3-150.8249       4-150.8249       5-151.4400
       6-151.4162       7-151.6167       8-151.4401       9-151.7502      10-151.7502
      11-151.5511      12-151.5512      13-150.9086      14-150.9086      15-151.7613
      16-151.4163      17-150.8458      18-150.8458      19-150.9082      20-150.9082
      21-101.1160      22-101.1160      23 -59.0892      24 -59.0892      25 -59.2883
      26 -59.2883      27 -59.0244      28 -59.0244
```

| Site | Energy at the core (eV) | Below the element's mean (eV) | Madelung potential of the Bader charges (V) | Of the nominal charges (V) |
| --- | --- | --- | --- | --- |
| Pt | -101.116 | 0.00 | -9.17 | -29.08 |
| Pb1 | -59.089 | -0.04 | -10.21 | -15.92 |
| Pb2 | -59.288 | +0.15 | -10.06 | -15.75 |
| Pb3 | -59.024 | -0.11 | -9.56 | -15.19 |
| Cl1 | -151.761 | +0.46 | +5.10 | +12.97 |
| Cl2 | -151.617 | +0.31 | +4.15 | +11.94 |
| Cl3 | -150.825 | -0.48 | +4.73 | +6.06 |
| Cl4 | -151.440 | +0.14 | +3.04 | +10.54 |
| Cl5 | -151.416 | +0.11 | +3.56 | +10.66 |
| Cl6 | -151.750 | +0.45 | +4.19 | +11.72 |
| Cl7 | -151.551 | +0.25 | +4.46 | +12.20 |
| Cl8 | -150.909 | -0.39 | +5.46 | +6.93 |
| Cl9 | -150.846 | -0.46 | +5.53 | +7.05 |
| Cl10 | -150.908 | -0.39 | +5.60 | +7.58 |

The Madelung potentials are Ewald sums over point charges at the other nuclei. A higher one binds electrons more tightly, but it leaves out the atom's own charge and the shapes of its neighbours, so it need not follow small shifts. Their energy, E = ½ Σ qV, is -2.66 eV per atom with the Bader charges and -10.99 with the nominal ones.
